# Electron–phonon coupling and superconductivity: SrSn3PbTe9, polymorph F1

The nominal charges in SrSn3PbTe9 are Sr +2, Sn +4, Pb +4 and Te -2.

## Electron–phonon coupling and superconductivity of SrSn3PbTe9 in polymorph F1

Structure: S7 (P1), 42 atoms; these results are for that ordering alone

Phonons scatter a metal's electrons between states at the Fermi level, and the strength λ of that scattering sets their extra mass and whether they pair. It is λ = N Σ ⟨|∂H/∂q|²⟩/ω², summed over the modes of a supercell, where N is its density of states for one spin, q is a mode's mass-weighted amplitude, and the mean is over pairs of states at the Fermi level.

The modes are sorted by frequency into groups. A group's modes are displaced together, each by A/ω with a random sign, so that the mean square change ΔH of the Hamiltonian is A² times the group's sum, apart from cross terms that average out over patterns of signs. A is set so that no atom moves by more than 0.04 Å. VASP calculates each arrangement forward and reversed. Its Hamiltonian is rebuilt among the states at rest within 2 eV of the Fermi level, from its levels and the overlaps of the smooth orbitals, and ΔH is half the difference of the two.

Gaussians stand for the Fermi surface, and their width is their standard deviation. S is the weighted sum of |ΔH|² over pairs of different states, and P their weight. Pairs that lie too close in wave vector for the supercell to tell apart have the rest of the weight, n² − P, where n is the mesh's own density of states. They take D, the variance of the states' own shifts. So the mean square is [S + (n² − P) D]/n², or S/P where P exceeds n².

The modes are those of the learned potential PET-MAD. The same runs correct their stiffness: r is DFT's restoring work on a group, −Σ F·u over the atoms' forces and displacements, over the potential's, which is A² for each mode. A group's coupling is then λ = N × mean square/(A² r), and its frequency is the potential's times √r.

### The density of states

The electron density of the primitive cell of 42 atoms was converged on a mesh of 6×2×1, in r²SCAN+rVV10:

```
ENCUT = 500
EDIFF = 4.2e-06
NBANDS = 221
ISMEAR = 0
SIGMA = 0.15
METAGGA = R2SCAN
LUSE_VDW = True
BPARAM = 11.95
CPARAM = 0.0093
ISYM = -1
```

```
       N       E                     dE             d eps       ncg     rms          rms(c)
DAV:   1    -0.116177117827E+04   -0.11618E+04   -0.35534E+01  4995   0.408E+01    0.242E+01
DAV:   2    -0.122450028470E+04   -0.62729E+02   -0.24825E+02  4815   0.851E+01    0.298E+01
DAV:   3    -0.114133690257E+04    0.83163E+02   -0.16357E+02  5220   0.515E+01    0.191E+01
DAV:   4    -0.114583668035E+04   -0.44998E+01   -0.20203E+01  4950   0.137E+01    0.186E+01
DAV:   5    -0.114593299306E+04   -0.96313E-01   -0.13431E+00  5400   0.683E+00    0.185E+01
DAV:   6    -0.114596109928E+04   -0.28106E-01   -0.14975E-01  5400   0.241E+00    0.179E+01
DAV:   7    -0.114581749942E+04    0.14360E+00   -0.13786E+00  4500   0.578E+00    0.152E+01
DAV:   8    -0.114553453235E+04    0.28297E+00   -0.13410E+00  5010   0.440E+00    0.120E+01
DAV:   9    -0.114548401413E+04    0.50518E-01   -0.29373E-01  5055   0.178E+00    0.113E+01
DAV:  10    -0.114548133362E+04    0.26805E-02   -0.66932E-02  5160   0.912E-01    0.108E+01
DAV:  11    -0.114548259167E+04   -0.12581E-02   -0.75309E-03  5220   0.460E-01    0.107E+01
DAV:  12    -0.114548359898E+04   -0.10073E-02   -0.16924E-03  4515   0.183E-01    0.105E+01
DAV:  13    -0.114546612991E+04    0.17469E-01   -0.46908E-02  4710   0.121E+00    0.661E+00
DAV:  14    -0.114542823366E+04    0.37896E-01   -0.88259E-02  5040   0.264E+00    0.420E+00
DAV:  15    -0.114542351841E+04    0.47152E-02   -0.40574E-02  4875   0.753E-01    0.335E+00
DAV:  16    -0.114542357564E+04   -0.57234E-04   -0.42382E-03  5040   0.318E-01    0.323E+00
DAV:  17    -0.114542354503E+04    0.30614E-04   -0.40633E-04  4650   0.146E-01    0.321E+00
DAV:  18    -0.114542354878E+04   -0.37476E-05   -0.56059E-05  3870   0.561E-02    0.321E+00
DAV:  19    -0.114542087567E+04    0.26731E-02   -0.10739E-03  4560   0.167E-01    0.294E+00
DAV:  20    -0.114541659299E+04    0.42827E-02   -0.19110E-02  5025   0.741E-01    0.282E+00
DAV:  21    -0.114542312548E+04   -0.65325E-02   -0.37881E-02  4860   0.743E-01    0.341E+00
DAV:  22    -0.114542267022E+04    0.45526E-03   -0.95476E-03  5025   0.520E-01    0.355E+00
DAV:  23    -0.114542252402E+04    0.14620E-03   -0.50220E-04  4815   0.152E-01    0.361E+00
DAV:  24    -0.114542224090E+04    0.28312E-03   -0.99334E-05  4230   0.873E-02    0.351E+00
DAV:  25    -0.114541691164E+04    0.53293E-02   -0.88800E-03  4875   0.642E-01    0.148E+00
DAV:  26    -0.114541658102E+04    0.33062E-03   -0.31483E-03  5220   0.201E-01    0.124E+00
DAV:  27    -0.114541619996E+04    0.38106E-03   -0.59021E-04  4620   0.162E-01    0.900E-01
DAV:  28    -0.114541556107E+04    0.63889E-03   -0.61428E-04  5220   0.229E-01    0.689E-01
DAV:  29    -0.114541318543E+04    0.23756E-02   -0.52102E-03  4620   0.384E-01    0.439E-01
DAV:  30    -0.114541346924E+04   -0.28380E-03   -0.46657E-03  4950   0.243E-01    0.639E-01
DAV:  31    -0.114541331436E+04    0.15487E-03   -0.52747E-04  4980   0.183E-01    0.484E-01
DAV:  32    -0.114541325103E+04    0.63334E-04   -0.51016E-04  4740   0.199E-01    0.352E-01
DAV:  33    -0.114541311044E+04    0.14059E-03   -0.13534E-04  4740   0.120E-01    0.316E-01
DAV:  34    -0.114541310323E+04    0.72059E-05   -0.89987E-05  4185   0.460E-02    0.273E-01
DAV:  35    -0.114541309270E+04    0.10531E-04   -0.52275E-05  3930   0.373E-02    0.267E-01
DAV:  36    -0.114541304804E+04    0.44658E-04   -0.26028E-05  2610   0.373E-02    0.308E-01
DAV:  37    -0.114541296809E+04    0.79949E-04   -0.12572E-04  4455   0.546E-02    0.380E-01
DAV:  38    -0.114541295054E+04    0.17556E-04   -0.21898E-05  2835   0.339E-02    0.364E-01
DAV:  39    -0.114541294910E+04    0.14404E-05   -0.26172E-06  1710   0.183E-02
   1 F= -.11454129E+04 E0= -.11453284E+04  d E =-.169054E+00
 E-fermi :   5.1641
```

With that density and the kinetic-energy density held, the levels were found again on a mesh of 11×4×3, where the electrons fill them to 5.1838 eV. That mesh gives:

| Gaussians' width (eV) | States per eV, spin and cell at the Fermi level |
| --- | --- |
| 0.05 | 6.1737 |
| 0.1 | 5.6629 |
| 0.15 | 5.3035 |
| 0.2 | 5.1348 |
| 0.3 | 5.2170 |

With Gaussians of 0.1 eV, from −1 to +1 eV about the Fermi level in steps of 0.05 eV, it is:

```
13.498 13.404 13.284 13.235 13.264 13.260 13.112 12.792 12.319 11.708 10.990 10.222 9.431 8.610 7.823 7.248 7.020 7.025 6.941 6.497 5.663 4.628 3.633 2.801 2.126 1.588 1.228 1.094 1.147 1.263 1.317 1.289 1.311 1.597 2.278 3.241 4.117 4.550 4.557 4.618 5.327
```

λ and the Sommerfeld coefficient take the density of states at 0.05 eV, 0.294 per eV and atom, the narrowest width that agrees within a tenth with the 0.316 of the carriers' calculation, which interpolates the bands and smears them as at 300 K. Their difference is taken as its error, which that choice keeps under a tenth.

### The main supercell, of 84 atoms

Its vectors are 8.95, 14.28 and 23.08 Å long. The potential's phonons, in THz, are:

```
0.35 0.45 0.50 0.51 0.58 0.58 0.75 0.78 0.80 0.86 0.87 0.89 0.95 0.97 1.00 1.03
1.04 1.05 1.08 1.08 1.09 1.10 1.10 1.11 1.14 1.15 1.20 1.20 1.22 1.22 1.23 1.27
1.28 1.30 1.31 1.34 1.34 1.36 1.36 1.38 1.39 1.39 1.40 1.42 1.43 1.44 1.45 1.48
1.49 1.50 1.51 1.51 1.54 1.55 1.56 1.57 1.58 1.58 1.59 1.60 1.61 1.61 1.61 1.67
1.68 1.68 1.71 1.72 1.73 1.74 1.75 1.75 1.75 1.76 1.77 1.77 1.79 1.81 1.82 1.83
1.83 1.86 1.86 1.88 1.88 1.89 1.90 1.93 1.93 1.95 1.96 1.96 1.98 1.98 1.99 1.99
2.00 2.02 2.02 2.02 2.06 2.07 2.08 2.09 2.10 2.12 2.13 2.15 2.17 2.18 2.20 2.22
2.24 2.25 2.26 2.28 2.29 2.29 2.32 2.36 2.36 2.38 2.39 2.42 2.42 2.45 2.45 2.46
2.48 2.49 2.49 2.51 2.52 2.53 2.54 2.54 2.55 2.56 2.57 2.57 2.58 2.59 2.60 2.61
2.62 2.62 2.64 2.66 2.68 2.68 2.68 2.70 2.72 2.72 2.73 2.75 2.75 2.76 2.76 2.78
2.79 2.79 2.80 2.81 2.82 2.82 2.83 2.83 2.84 2.85 2.86 2.86 2.88 2.88 2.89 2.89
2.91 2.92 2.94 2.95 2.97 2.97 3.00 3.03 3.05 3.06 3.08 3.09 3.09 3.10 3.14 3.15
3.16 3.17 3.19 3.22 3.22 3.24 3.26 3.28 3.28 3.29 3.31 3.32 3.34 3.37 3.40 3.43
3.48 3.48 3.49 3.54 3.56 3.57 3.60 3.66 3.68 3.71 3.79 3.79 3.85 3.86 3.88 3.92
3.94 3.96 3.98 4.01 4.03 4.05 4.09 4.13 4.14 4.19 4.22 4.25 4.27 4.29 4.31 4.36
4.37 4.38 4.41 4.41 4.47 4.48 4.51 4.57 4.66
```

| Group | Modes | From (THz) | To (THz) | Geometric mean (THz) | Share on Sr | Share on Sn | Share on Te | Share on Pb |
| --- | --- | --- | --- | --- | --- | --- | --- | --- |
| 1 | 9 | 0.35 | 0.80 | 0.57 | 0.03 | 0.27 | 0.41 | 0.30 |
| 2 | 38 | 0.86 | 1.45 | 1.18 | 0.03 | 0.24 | 0.51 | 0.22 |
| 3 | 64 | 1.48 | 2.20 | 1.81 | 0.04 | 0.33 | 0.58 | 0.06 |
| 4 | 84 | 2.22 | 3.19 | 2.69 | 0.05 | 0.13 | 0.79 | 0.03 |
| 5 | 54 | 3.22 | 4.66 | 3.83 | 0.18 | 0.18 | 0.62 | 0.01 |

At rest, on a 3×2×1 mesh of 3 distinct wave vectors, VASP gave the lines below. Each batch of displaced runs had its own run at rest, so n and P can differ in their last digits from those shown.

```
       N       E                     dE             d eps       ncg     rms          rms(c)
DAV:   1    -0.229140129879E+04   -0.22914E+04   -0.19636E+01  4230   0.155E+01    0.238E+01
DAV:   2    -0.229137661861E+04    0.24680E-01   -0.64756E+00  4995   0.935E+00    0.153E+01
DAV:   3    -0.229209519782E+04   -0.71858E+00   -0.79356E+00  5130   0.860E+00    0.634E+00
DAV:   4    -0.229119663719E+04    0.89856E+00   -0.22453E+00  4980   0.741E+00    0.161E+00
DAV:   5    -0.229125628223E+04   -0.59645E-01   -0.66375E-01  5295   0.351E+00    0.220E+00
DAV:   6    -0.229126553319E+04   -0.92510E-02   -0.15274E-01  5355   0.170E+00    0.210E+00
DAV:   7    -0.229126725177E+04   -0.17186E-02   -0.24511E-02  5400   0.565E-01    0.173E+00
DAV:   8    -0.229126711812E+04    0.13365E-03   -0.55285E-03  5160   0.366E-01    0.777E-01
DAV:   9    -0.229126472883E+04    0.23893E-02   -0.56026E-03  4920   0.354E-01    0.284E-01
DAV:  10    -0.229126402857E+04    0.70027E-03   -0.24538E-03  4935   0.170E-01    0.233E-01
DAV:  11    -0.229126365551E+04    0.37306E-03   -0.56833E-04  4395   0.102E-01    0.208E-01
DAV:  12    -0.229126356664E+04    0.88864E-04   -0.39845E-05  2850   0.361E-02    0.200E-01
DAV:  13    -0.229126316106E+04    0.40558E-03   -0.14468E-04  3975   0.538E-02    0.104E-01
DAV:  14    -0.229126301165E+04    0.14941E-03   -0.62961E-05  3060   0.419E-02    0.697E-02
DAV:  15    -0.229126297133E+04    0.40320E-04   -0.11036E-05  2190   0.239E-02    0.631E-02
DAV:  16    -0.229126298906E+04   -0.17727E-04   -0.64817E-06  2025   0.301E-02    0.418E-02
DAV:  17    -0.229126299605E+04   -0.69884E-05   -0.87149E-06  1890   0.254E-02
   1 F= -.22912630E+04 E0= -.22911610E+04  d E =-.204071E+00
 E-fermi :   5.1268
```

The root mean square force is 0.040 eV/Å. The levels within 0.45 eV of the Fermi level, measured from it, are:

```
(0, 0.25, 0): −0.341 −0.322 −0.312 −0.251 −0.219 −0.146 0.181 0.359
(0.333, −0.25, 0): −0.437 −0.410 −0.372 −0.369 −0.333 −0.292 −0.271 −0.220 −0.207 −0.044 0.007
(0.333, 0.25, 0): −0.334 −0.301 −0.213 −0.127 −0.079 −0.030 −0.013 0.102 0.201
```

With Gaussians of 0.15 eV this mesh has n = 9.4631 states per eV and spin, and its pairs of different states have the weight P = 85.5566 per eV².

As an example of the elements, these are the sizes in meV of pattern 1's ΔH among the levels nearest the Fermi level at (0.333, 0.25, 0), which lie at −0.127, −0.079, −0.030, −0.013, 0.102 and 0.201 eV:

```
Group 1
   2.15    0.24    1.07    0.51    0.60    0.96
   0.24    2.35    0.44    0.52    0.43    1.41
   1.07    0.44    0.15    0.23    0.61    0.68
   0.51    0.52    0.23    0.30    0.87    0.54
   0.60    0.43    0.61    0.87    0.24    1.49
   0.96    1.41    0.68    0.54    1.49    0.15
Group 2
   0.61    0.83    1.40    4.28    1.96    1.38
   0.83    0.26    2.47    2.17    0.76    1.11
   1.40    2.47    2.51    1.12    1.66    0.84
   4.28    2.17    1.12    1.47    1.07    0.95
   1.96    0.76    1.66    1.07    5.46    3.73
   1.38    1.11    0.84    0.95    3.73    2.29
Group 3
   0.75    1.82    2.63    3.05    1.68    0.23
   1.82    3.26    2.65    1.57    2.80    1.86
   2.63    2.65    5.03    1.25    2.40    3.47
   3.05    1.57    1.25    5.41    0.41    3.12
   1.68    2.80    2.40    0.41    1.81    0.85
   0.23    1.86    3.47    3.12    0.85    0.95
Group 4
   4.07    1.78    3.49    2.52    2.11    1.25
   1.78    0.81    2.52    1.51    4.82    1.83
   3.49    2.52    9.41    1.14    1.80    3.83
   2.52    1.51    1.14    3.26    1.39    1.73
   2.11    4.82    1.80    1.39    3.36    2.18
   1.25    1.83    3.83    1.73    2.18    0.15
Group 5
  15.97    3.04    4.21    1.79    1.46    4.46
   3.04    9.82    2.95    4.15    2.48    0.94
   4.21    2.95    0.95    0.47    5.36    8.60
   1.79    4.15    0.47   14.41    0.47    3.77
   1.46    2.48    5.36    0.47    7.15    1.74
   4.46    0.94    8.60    3.77    1.74    6.82
```

Pattern 1. VASP's last line for each group, forward and then reversed:

```
   1 F= -.22912612E+04 E0= -.22911592E+04  d E =-.203861E+00
   1 F= -.22912613E+04 E0= -.22911592E+04  d E =-.204260E+00
   1 F= -.22912497E+04 E0= -.22911467E+04  d E =-.205871E+00
   1 F= -.22912556E+04 E0= -.22911544E+04  d E =-.202530E+00
   1 F= -.22912497E+04 E0= -.22911473E+04  d E =-.204914E+00
   1 F= -.22912299E+04 E0= -.22911283E+04  d E =-.203381E+00
   1 F= -.22912189E+04 E0= -.22911159E+04  d E =-.205874E+00
   1 F= -.22912216E+04 E0= -.22911203E+04  d E =-.202535E+00
   1 F= -.22911592E+04 E0= -.22910578E+04  d E =-.202757E+00
   1 F= -.22911800E+04 E0= -.22910772E+04  d E =-.205608E+00
```

| Group | A² (meV) | DFT's work (meV) | S (meV²/eV²) | D (meV²) | Mean square (meV²) | Its λ |
| --- | --- | --- | --- | --- | --- | --- |
| 1 | 0.3886 | 2.96 | 59.653 | 0.806 | 0.702 | 0.0216 |
| 2 | 0.4717 | 21.64 | 310.139 | 4.376 | 3.658 | 0.0825 |
| 3 | 0.6824 | 47.25 | 548.198 | 9.175 | 6.531 | 0.1085 |
| 4 | 0.9859 | 85.47 | 657.862 | 16.651 | 8.089 | 0.0975 |
| 5 | 3.3373 | 186.61 | 1049.531 | 23.422 | 12.772 | 0.0461 |

Pattern 2. VASP's last line for each group, forward and then reversed:

```
   1 F= -.22912610E+04 E0= -.22911589E+04  d E =-.204192E+00
   1 F= -.22912623E+04 E0= -.22911603E+04  d E =-.204020E+00
   1 F= -.22912436E+04 E0= -.22911415E+04  d E =-.204063E+00
   1 F= -.22912581E+04 E0= -.22911561E+04  d E =-.204154E+00
   1 F= -.22912307E+04 E0= -.22911292E+04  d E =-.202896E+00
   1 F= -.22912340E+04 E0= -.22911311E+04  d E =-.205773E+00
   1 F= -.22912269E+04 E0= -.22911254E+04  d E =-.203056E+00
   1 F= -.22912055E+04 E0= -.22911028E+04  d E =-.205379E+00
   1 F= -.22912079E+04 E0= -.22911063E+04  d E =-.203312E+00
   1 F= -.22912169E+04 E0= -.22911143E+04  d E =-.205199E+00
```

| Group | A² (meV) | DFT's work (meV) | S (meV²/eV²) | D (meV²) | Mean square (meV²) | Its λ |
| --- | --- | --- | --- | --- | --- | --- |
| 1 | 0.2592 | 1.96 | 56.490 | 1.112 | 0.680 | 0.0313 |
| 2 | 0.5740 | 24.79 | 265.923 | 2.413 | 3.077 | 0.0571 |
| 3 | 0.9065 | 62.88 | 1305.474 | 6.828 | 14.885 | 0.1861 |
| 4 | 1.0759 | 94.46 | 723.305 | 14.342 | 8.722 | 0.0963 |
| 5 | 1.8307 | 101.02 | 631.961 | 11.118 | 7.553 | 0.0497 |

Pattern 3. VASP's last line for each group, forward and then reversed:

```
   1 F= -.22912610E+04 E0= -.22911590E+04  d E =-.204114E+00
   1 F= -.22912628E+04 E0= -.22911608E+04  d E =-.204088E+00
   1 F= -.22912540E+04 E0= -.22911518E+04  d E =-.204442E+00
   1 F= -.22912463E+04 E0= -.22911442E+04  d E =-.204106E+00
   1 F= -.22912362E+04 E0= -.22911334E+04  d E =-.205613E+00
   1 F= -.22912331E+04 E0= -.22911316E+04  d E =-.203051E+00
   1 F= -.22912161E+04 E0= -.22911134E+04  d E =-.205551E+00
   1 F= -.22912026E+04 E0= -.22911011E+04  d E =-.203041E+00
   1 F= -.22911670E+04 E0= -.22910653E+04  d E =-.203395E+00
   1 F= -.22911667E+04 E0= -.22910642E+04  d E =-.204996E+00
```

| Group | A² (meV) | DFT's work (meV) | S (meV²/eV²) | D (meV²) | Mean square (meV²) | Its λ |
| --- | --- | --- | --- | --- | --- | --- |
| 1 | 0.1885 | 2.40 | 40.253 | 0.465 | 0.470 | 0.0298 |
| 2 | 0.6011 | 25.96 | 312.706 | 2.533 | 3.606 | 0.0638 |
| 3 | 0.8148 | 57.50 | 708.390 | 8.230 | 8.281 | 0.1152 |
| 4 | 1.2381 | 108.27 | 835.288 | 8.973 | 9.731 | 0.0934 |
| 5 | 3.5204 | 193.65 | 922.966 | 8.732 | 10.696 | 0.0366 |

Here N = 2 × 6.1737 = 12.3473 per eV, which is kept at every width. Averaged over the patterns:

| Group | r | Frequency times √r (THz) | λ at 0.05 eV | λ at 0.1 eV | λ at 0.15 eV | λ at 0.2 eV | λ at 0.3 eV |
| --- | --- | --- | --- | --- | --- | --- | --- |
| 1 | 1.034 | 0.58 | 0.0128 | 0.0193 | 0.0276 | 0.0349 | 0.0473 |
| 2 | 1.160 | 1.27 | 0.0494 | 0.0623 | 0.0678 | 0.0712 | 0.0794 |
| 3 | 1.089 | 1.89 | 0.1506 | 0.1421 | 0.1366 | 0.1300 | 0.1238 |
| 4 | 1.039 | 2.75 | 0.1083 | 0.0899 | 0.0957 | 0.1044 | 0.1145 |
| 5 | 1.025 | 3.88 | 0.0436 | 0.0432 | 0.0441 | 0.0444 | 0.0466 |
| Sum |  |  | 0.3648 | 0.3569 | 0.3718 | 0.3849 | 0.4116 |

### The small supercell, of 42 atoms

Its vectors are 4.47, 13.56 and 23.08 Å long. The potential's phonons, in THz, are:

```
0.35 0.45 0.50 0.51 0.58 0.75 0.78 0.87 0.89 0.95 0.97 1.00 1.03 1.05 1.08 1.10
1.11 1.14 1.20 1.22 1.23 1.30 1.34 1.36 1.39 1.40 1.43 1.44 1.45 1.49 1.51 1.54
1.56 1.60 1.61 1.68 1.72 1.74 1.75 1.75 1.77 1.79 1.83 1.86 1.88 1.90 1.93 1.96
1.98 1.99 2.08 2.10 2.12 2.18 2.24 2.25 2.28 2.29 2.32 2.36 2.39 2.42 2.45 2.45
2.49 2.51 2.53 2.54 2.57 2.59 2.61 2.62 2.64 2.68 2.68 2.72 2.75 2.76 2.79 2.81
2.82 2.83 2.85 2.86 2.89 2.91 2.94 2.95 2.97 3.00 3.06 3.08 3.10 3.14 3.16 3.17
3.22 3.26 3.28 3.31 3.34 3.43 3.48 3.48 3.57 3.66 3.71 3.79 3.85 3.94 4.05 4.09
4.13 4.14 4.19 4.22 4.29 4.36 4.38 4.41 4.47 4.51 4.66
```

| Group | Modes | From (THz) | To (THz) | Geometric mean (THz) | Share on Sr | Share on Sn | Share on Te | Share on Pb |
| --- | --- | --- | --- | --- | --- | --- | --- | --- |
| 1 | 5 | 0.35 | 0.58 | 0.47 | 0.04 | 0.14 | 0.54 | 0.27 |
| 2 | 17 | 0.75 | 1.30 | 1.03 | 0.03 | 0.29 | 0.50 | 0.18 |
| 3 | 31 | 1.34 | 2.12 | 1.69 | 0.04 | 0.32 | 0.55 | 0.08 |
| 4 | 44 | 2.18 | 3.22 | 2.69 | 0.04 | 0.14 | 0.79 | 0.03 |
| 5 | 26 | 3.26 | 4.66 | 3.90 | 0.20 | 0.18 | 0.61 | 0.01 |

At rest, on a 6×2×1 mesh of 6 distinct wave vectors, VASP gave the lines below. Each batch of displaced runs had its own run at rest, so n and P can differ in their last digits from those shown.

```
       N       E                     dE             d eps       ncg     rms          rms(c)
DAV:   1    -0.116209909383E+04   -0.11621E+04   -0.39068E+01  4935   0.429E+01    0.243E+01
DAV:   2    -0.122362479486E+04   -0.61526E+02   -0.26442E+02  4680   0.634E+01    0.294E+01
DAV:   3    -0.114134548874E+04    0.82279E+02   -0.18430E+02  5265   0.843E+01    0.195E+01
DAV:   4    -0.114584893826E+04   -0.45034E+01   -0.20747E+01  4890   0.136E+01    0.192E+01
DAV:   5    -0.114595995997E+04   -0.11102E+00   -0.14423E+00  5340   0.672E+00    0.192E+01
DAV:   6    -0.114598472917E+04   -0.24769E-01   -0.16825E-01  5385   0.230E+00    0.192E+01
DAV:   7    -0.114600847547E+04   -0.23746E-01   -0.56642E-02  5160   0.145E+00    0.166E+01
DAV:   8    -0.114577609734E+04    0.23238E+00   -0.20578E+00  4230   0.646E+00    0.303E+01
DAV:   9    -0.114561096746E+04    0.16513E+00   -0.96114E-01  4995   0.387E+00    0.227E+01
DAV:  10    -0.114556767784E+04    0.43290E-01   -0.19683E-01  4890   0.162E+00    0.199E+01
DAV:  11    -0.114556845708E+04   -0.77924E-03   -0.23475E-02  5370   0.804E-01    0.203E+01
DAV:  12    -0.114552316715E+04    0.45290E-01   -0.19139E-02  4665   0.889E-01    0.161E+01
DAV:  13    -0.114547231864E+04    0.50849E-01   -0.42021E-02  5040   0.897E-01    0.149E+01
DAV:  14    -0.114541216075E+04    0.60158E-01   -0.17364E-01  4470   0.212E+00    0.492E+00
DAV:  15    -0.114541761756E+04   -0.54568E-02   -0.55917E-02  5025   0.107E+00    0.375E+00
DAV:  16    -0.114541575317E+04    0.18644E-02   -0.56919E-03  5400   0.443E-01    0.303E+00
DAV:  17    -0.114541472774E+04    0.10254E-02   -0.42175E-03  5280   0.373E-01    0.206E+00
DAV:  18    -0.114541466590E+04    0.61845E-04   -0.62946E-03  5085   0.494E-01    0.144E+00
DAV:  19    -0.114541468676E+04   -0.20860E-04   -0.79414E-03  5070   0.489E-01    0.104E+00
DAV:  20    -0.114541426797E+04    0.41879E-03   -0.18134E-03  4950   0.322E-01    0.922E-01
DAV:  21    -0.114541387749E+04    0.39048E-03   -0.33723E-04  5070   0.114E-01    0.757E-01
DAV:  22    -0.114541366865E+04    0.20883E-03   -0.13646E-04  4335   0.604E-02    0.641E-01
DAV:  23    -0.114541307041E+04    0.59824E-03   -0.53319E-04  4785   0.132E-01    0.308E-01
DAV:  24    -0.114541296944E+04    0.10097E-03   -0.28121E-04  4665   0.800E-02    0.234E-01
DAV:  25    -0.114541292017E+04    0.49266E-04   -0.39411E-05  3750   0.453E-02    0.208E-01
DAV:  26    -0.114541294936E+04   -0.29182E-04   -0.93617E-06  2070   0.310E-02    0.185E-01
DAV:  27    -0.114541295139E+04   -0.20363E-05   -0.17170E-04  4230   0.418E-02    0.208E-01
DAV:  28    -0.114541289093E+04    0.60466E-04   -0.45359E-05  3765   0.587E-02    0.999E-02
DAV:  29    -0.114541287249E+04    0.18440E-04   -0.29434E-05  3045   0.280E-02    0.770E-02
DAV:  30    -0.114541287548E+04   -0.29899E-05   -0.26889E-06  1890   0.218E-02
   1 F= -.11454129E+04 E0= -.11453284E+04  d E =-.168910E+00
 E-fermi :   5.1637
```

The root mean square force is 0.021 eV/Å. The levels within 0.45 eV of the Fermi level, measured from it, are:

```
(0.083, −0.25, 0): −0.413 −0.401 −0.269 −0.219 −0.047 0.060
(0.083, 0.25, 0): −0.419 −0.380 −0.286 −0.233 −0.045 0.058
(0.25, −0.25, 0): −0.417 −0.333 −0.284 −0.149 0.014
(0.25, 0.25, 0): −0.398 −0.319 −0.246 −0.170 −0.010
(0.417, −0.25, 0): −0.381 −0.339 −0.070 −0.024 0.049
(0.417, 0.25, 0): −0.376 −0.343 −0.070 −0.014 0.043
```

With Gaussians of 0.15 eV this mesh has n = 6.4738 states per eV and spin, and its pairs of different states have the weight P = 29.1172 per eV².

As an example of the elements, these are the sizes in meV of pattern 1's ΔH among the levels nearest the Fermi level at (0.417, 0.25, 0), which lie at −0.604, −0.376, −0.343, −0.070, −0.014 and 0.043 eV:

```
Group 1
   0.55    0.24    1.23    1.17    2.10    0.69
   0.24    1.20    1.84    1.17    1.78    0.43
   1.23    1.84    0.80    0.78    2.71    0.80
   1.17    1.17    0.78    0.55    1.19    1.12
   2.10    1.78    2.71    1.19    0.34    1.14
   0.69    0.43    0.80    1.12    1.14    3.14
Group 2
   1.96    1.34    0.68    1.14    3.97    2.75
   1.34    1.82    6.33    6.57    5.15    1.82
   0.68    6.33    3.34    5.62    1.17    3.45
   1.14    6.57    5.62    2.48    3.13    0.71
   3.97    5.15    1.17    3.13    0.97    1.67
   2.75    1.82    3.45    0.71    1.67    0.40
Group 3
   2.48    6.23    2.63    9.25    2.50    5.09
   6.23    6.16    6.26    4.33    3.59    1.18
   2.63    6.26    5.71    2.79    0.66    1.65
   9.25    4.33    2.79    2.05    4.41    3.16
   2.50    3.59    0.66    4.41    2.94    0.54
   5.09    1.18    1.65    3.16    0.54   11.63
Group 4
   3.82    6.51    6.29    6.00    6.24    3.62
   6.51   11.52    2.01    1.56    1.21    1.43
   6.29    2.01    4.54    1.82    1.67    0.19
   6.00    1.56    1.82    0.48    1.36    1.26
   6.24    1.21    1.67    1.36    1.03    1.67
   3.62    1.43    0.19    1.26    1.67    3.08
Group 5
  11.14    2.41    5.27    4.32    1.37    3.21
   2.41    8.81    3.11    6.61    3.93    2.29
   5.27    3.11   12.64    4.58    2.80    0.60
   4.32    6.61    4.58    3.66    3.72    6.50
   1.37    3.93    2.80    3.72    5.83    3.66
   3.21    2.29    0.60    6.50    3.66   21.47
```

Pattern 1. VASP's last line for each group, forward and then reversed:

```
   1 F= -.11454110E+04 E0= -.11453265E+04  d E =-.168991E+00
   1 F= -.11454106E+04 E0= -.11453262E+04  d E =-.168930E+00
   1 F= -.11454056E+04 E0= -.11453216E+04  d E =-.168100E+00
   1 F= -.11454045E+04 E0= -.11453191E+04  d E =-.170824E+00
   1 F= -.11453958E+04 E0= -.11453121E+04  d E =-.167464E+00
   1 F= -.11453941E+04 E0= -.11453090E+04  d E =-.170255E+00
   1 F= -.11453947E+04 E0= -.11453104E+04  d E =-.168554E+00
   1 F= -.11453954E+04 E0= -.11453108E+04  d E =-.169234E+00
   1 F= -.11453594E+04 E0= -.11452748E+04  d E =-.169355E+00
   1 F= -.11453619E+04 E0= -.11452780E+04  d E =-.167893E+00
```

| Group | A² (meV) | DFT's work (meV) | S (meV²/eV²) | D (meV²) | Mean square (meV²) | Its λ |
| --- | --- | --- | --- | --- | --- | --- |
| 1 | 0.6998 | 4.81 | 56.755 | 2.293 | 2.054 | 0.0150 |
| 2 | 0.7751 | 17.23 | 286.065 | 11.862 | 10.447 | 0.0706 |
| 3 | 1.1534 | 37.43 | 523.365 | 27.965 | 21.017 | 0.1115 |
| 4 | 0.7701 | 35.55 | 480.374 | 6.367 | 13.404 | 0.1033 |
| 5 | 4.0614 | 105.09 | 436.619 | 42.247 | 23.306 | 0.0349 |

Pattern 2. VASP's last line for each group, forward and then reversed:

```
   1 F= -.11454123E+04 E0= -.11453278E+04  d E =-.169028E+00
   1 F= -.11454122E+04 E0= -.11453276E+04  d E =-.169096E+00
   1 F= -.11454091E+04 E0= -.11453247E+04  d E =-.168707E+00
   1 F= -.11454101E+04 E0= -.11453256E+04  d E =-.169163E+00
   1 F= -.11454003E+04 E0= -.11453162E+04  d E =-.168160E+00
   1 F= -.11454039E+04 E0= -.11453190E+04  d E =-.169717E+00
   1 F= -.11453752E+04 E0= -.11452909E+04  d E =-.168600E+00
   1 F= -.11453747E+04 E0= -.11452900E+04  d E =-.169527E+00
   1 F= -.11453681E+04 E0= -.11452837E+04  d E =-.168808E+00
   1 F= -.11453631E+04 E0= -.11452789E+04  d E =-.168413E+00
```

| Group | A² (meV) | DFT's work (meV) | S (meV²/eV²) | D (meV²) | Mean square (meV²) | Its λ |
| --- | --- | --- | --- | --- | --- | --- |
| 1 | 0.2302 | 1.19 | 70.894 | 2.267 | 2.383 | 0.0528 |
| 2 | 0.3928 | 7.49 | 86.239 | 2.608 | 2.853 | 0.0380 |
| 3 | 0.6886 | 20.99 | 324.122 | 8.614 | 10.364 | 0.0921 |
| 4 | 1.6704 | 76.16 | 414.022 | 13.580 | 14.026 | 0.0498 |
| 5 | 3.6223 | 95.16 | 565.400 | 59.709 | 31.704 | 0.0533 |

Pattern 3. VASP's last line for each group, forward and then reversed:

```
   1 F= -.11454106E+04 E0= -.11453262E+04  d E =-.168899E+00
   1 F= -.11454110E+04 E0= -.11453265E+04  d E =-.169057E+00
   1 F= -.11454073E+04 E0= -.11453232E+04  d E =-.168244E+00
   1 F= -.11454110E+04 E0= -.11453258E+04  d E =-.170379E+00
   1 F= -.11453984E+04 E0= -.11453144E+04  d E =-.167819E+00
   1 F= -.11454005E+04 E0= -.11453155E+04  d E =-.170001E+00
   1 F= -.11453851E+04 E0= -.11453008E+04  d E =-.168599E+00
   1 F= -.11453770E+04 E0= -.11452921E+04  d E =-.169686E+00
   1 F= -.11453847E+04 E0= -.11453001E+04  d E =-.169258E+00
   1 F= -.11453862E+04 E0= -.11453019E+04  d E =-.168606E+00
```

| Group | A² (meV) | DFT's work (meV) | S (meV²/eV²) | D (meV²) | Mean square (meV²) | Its λ |
| --- | --- | --- | --- | --- | --- | --- |
| 1 | 0.6998 | 4.27 | 57.294 | 2.293 | 2.066 | 0.0151 |
| 2 | 0.3650 | 6.88 | 208.245 | 14.122 | 9.277 | 0.1331 |
| 3 | 0.8612 | 26.61 | 845.940 | 9.776 | 23.164 | 0.1646 |
| 4 | 1.3927 | 63.52 | 699.988 | 23.054 | 23.734 | 0.1011 |
| 5 | 2.0412 | 55.10 | 250.971 | 7.262 | 8.203 | 0.0245 |

Here N = 1 × 6.1737 = 6.1737 per eV, which is kept at every width. Averaged over the patterns:

| Group | r | Frequency times √r (THz) | λ at 0.05 eV | λ at 0.1 eV | λ at 0.15 eV | λ at 0.2 eV | λ at 0.3 eV |
| --- | --- | --- | --- | --- | --- | --- | --- |
| 1 | 1.210 | 0.52 | 0.0166 | 0.0196 | 0.0276 | 0.0347 | 0.0433 |
| 2 | 1.179 | 1.12 | 0.0350 | 0.0454 | 0.0805 | 0.1127 | 0.1403 |
| 3 | 1.009 | 1.70 | 0.0829 | 0.0998 | 0.1227 | 0.1392 | 0.1407 |
| 4 | 1.041 | 2.74 | 0.0435 | 0.0629 | 0.0847 | 0.0987 | 0.1106 |
| 5 | 1.015 | 3.93 | 0.0434 | 0.0401 | 0.0375 | 0.0367 | 0.0390 |
| Sum |  |  | 0.2214 | 0.2678 | 0.3532 | 0.4220 | 0.4739 |

### The coupling and the temperature

| Gaussians' width (eV) | States per eV and atom at the Fermi level | λ in 84 atoms, at a fixed density of states | λ in 42 atoms, at a fixed density of states |
| --- | --- | --- | --- |
| 0.05 | 0.2940 | 0.365 | 0.221 |
| 0.1 | 0.2697 | 0.357 | 0.268 |
| 0.15 | 0.2525 | 0.372 | 0.353 |
| 0.2 | 0.2445 | 0.385 | 0.422 |
| 0.3 | 0.2484 | 0.412 | 0.474 |

The main supercell's patterns give 0.356, 0.420 and 0.339 at 0.15 eV, and their mean is λ = 0.372. Each group's standard deviation over the patterns, as a share of its mean and pooled over the supercells, is 0.57, 0.45, 0.31, 0.25 and 0.30. Times its part of λ and over √3, these give 0.0091, 0.0175, 0.0245, 0.0140 and 0.0075, which in quadrature are the sampling error. The other errors are the difference from the smaller supercell, the average's largest change over the widths at which its mesh keeps half its density of states, and the density of states' error, given above:

| Sampling | Difference from the smaller cell, its sampling included | Gaussians' width in the average | In the density of states | In quadrature |
| --- | --- | --- | --- | --- |
| 0.035 | 0.019 | 0.040 | 0.028 | 0.063 |

At 47.99 K for each THz the groups' frequencies are 28, 61, 91, 132 and 186 K. Weighted by their parts of λ, their logarithmic mean is ω_log = 93 K and their root mean square is ω₂ = 111 K.

Allen and Dynes's formula is Tc = f₁ f₂ (ω_log/1.2) exp[−1.04 (1 + λ)/(λ − μ* (1 + 0.62 λ))], with f₁ = [1 + (λ/(2.46 (1 + 3.8 μ*)))^(3/2)]^(1/3) and f₂ = 1 + (ω₂/ω_log − 1) λ²/(λ² + (1.82 (1 + 6.3 μ*) ω₂/ω_log)²). It is zero where the denominator isn't positive. For μ* = 0.1 the denominator is 0.249, f₁ = 1.012 and f₂ = 1.002. In K, at λ and at the two ends of its bar:

| Coulomb repulsion μ*, a setting | At λ = 0.37 | At λ = 0.31 | At λ = 0.43 |
| --- | --- | --- | --- |
| 0 | 1.7 | 0.96 | 2.6 |
| 0.1 | 0.25 | 0.06 | 0.62 |
| 0.13 | 0.09 | 0.01 | 0.31 |
| 0.16 | 0.02 | under 0.01 | 0.12 |

The electrons' heat capacity is γT, with γ = (π²k²/3) × 0.2940 per eV and atom × (1 + λ) = 0.951 mJ/K² for a mole of atoms.

The density's relative error, 0.074, moves both factors, and λ's other errors come to 0.056, so γ's bar is 0.693 × √(0.056² + [0.074 × (1 + 2λ)]²) = 0.098 mJ/K². The smaller supercell has ω_log = 83 K.

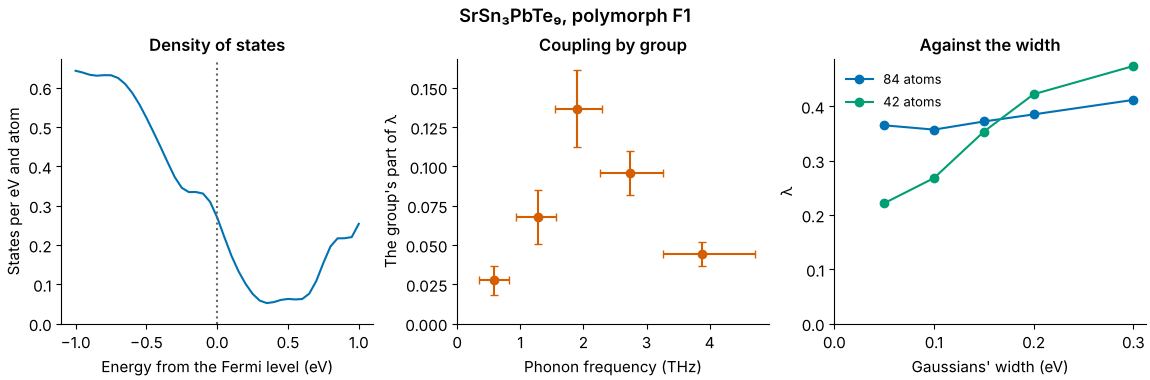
The density of states of both spins, with Gaussians of 0.1 eV (left). Each group of phonons' part of the coupling λ in the main supercell, with its range of frequencies and its sampling error (middle). The whole of λ against the width of the Gaussians that stand for the Fermi surface, at a fixed density of states (right).

### Limits

The main supercell holds 2 of the phonons' wave vectors, and the smaller one Γ alone. In the smaller one, pairs of different states have 69% of the weight, against 96% in the main one, and the states' own shifts stand in for the rest.

The Coulomb repulsion μ* wasn't calculated, so the temperature is given for several settings, and always with the same mean phonon.

Every mode takes its group's mean correction to the stiffness, though the coupling itself softens the modes that couple most. Using the mean therefore tends to underestimate λ, which no bar covers.

The theory is isotropic and harmonic. Spin polarisation, spin fluctuations and spin–orbit coupling are left out, and no bar covers those or the functional's error.

### Wall time and hardware

Phonons by finite displacements in PET-MAD, supercells of 84 and 42 atoms: 137 s of wall time on 16 virtual x86-64 CPUs (AMD EPYC), loading included
VASP, r²SCAN+rVV10, 42 atoms on 66 wave vectors: 5658 s of wall time on 60 virtual x86-64 CPUs
VASP, r²SCAN+rVV10, displaced supercell of 84 atoms on 3 wave vectors: a median of 1356 s of wall time each over 30 runs, on 60 virtual x86-64 CPUs
VASP, r²SCAN+rVV10, displaced supercell of 42 atoms on 6 wave vectors: a median of 624 s of wall time each over 30 runs, on 60 virtual x86-64 CPUs
